# The vibrations of CuBPbBr7

The nominal charges in CuBPbBr7 are Cu +2, B +3, Pb +2 and Br -1. These are the harmonic vibrations of its low states, in a learned interatomic potential.

## S1, at 0.0 meV/atom

Harmonic phonons, in a supercell of 40 atoms: the mean frequency is 4.75 THz and the highest 19.30 THz.
At Γ, in THz: 0.00 0.00 0.00 0.71 0.84 0.84 1.05 1.08 1.14 1.25 1.30 1.44 1.49 1.55 1.63 1.64 1.71 1.73 1.85 1.88 2.08 2.25 2.25 2.34 2.43 2.46 2.59 3.03 3.08 3.53 3.54 3.54 3.70 3.79 3.81 3.87 4.06 4.21 4.46 4.51 4.86 4.89 5.03 5.04 5.13 5.19 5.35 5.54 7.10 7.16 7.27 7.27 7.78 7.84 17.28 17.43 18.05 18.13 19.04 19.12
This small supercell only interpolates most wave vectors, so imaginary modes in it are weak evidence of instability. They came out at q = (0.5, 0, 0.5), 0.76i THz; q = (0.5, 0, 0), 0.76i THz; q = (0.333, 0.333, 0), 0.67i THz; q = (0.333, 0, 0), 0.67i THz.
On the mesh, 1.0% of the modes came out below 0.3i THz. Imaginary modes count as real in what follows.
The zero-point energy is 29.6 meV/atom. The vibrational free energy is -49.3 meV/atom at 300 K and -413.4 at 900 K, with entropies of 5.18 and 8.36 k per atom.

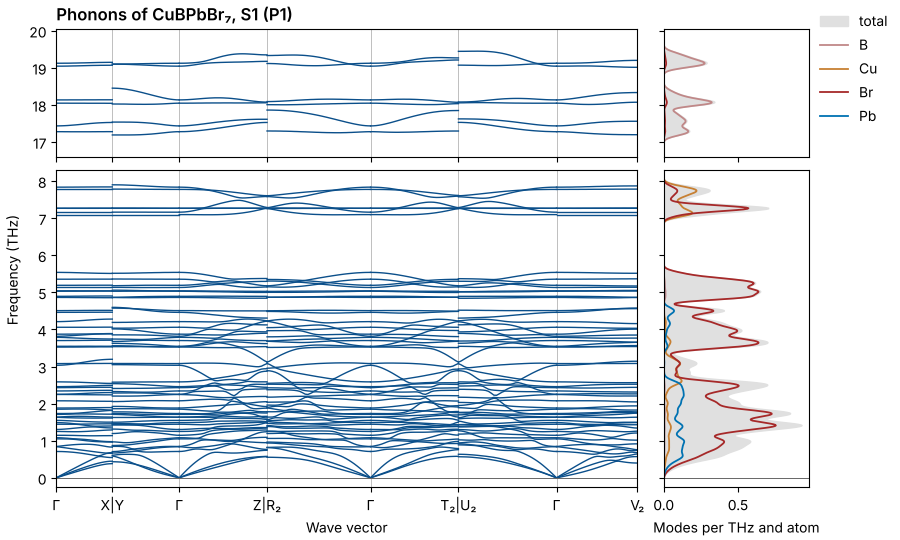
The phonon dispersion of S1, the lowest state, and its density of states by element, from finite displacements in a supercell of 320 atoms in the learned potential, with no splitting of longitudinal and transverse optical modes at Γ (the frequency axis is broken). No branch is imaginary. The search's smaller supercell had given 0.76i THz at q = (0.5, 0, 0.5), which this one doesn't bear out. The top tenth of the frequency range, which ends near 19.5 THz, is 94% B by kinetic energy, and the lowest 15% of the modes are 68% Br and 24% Pb.

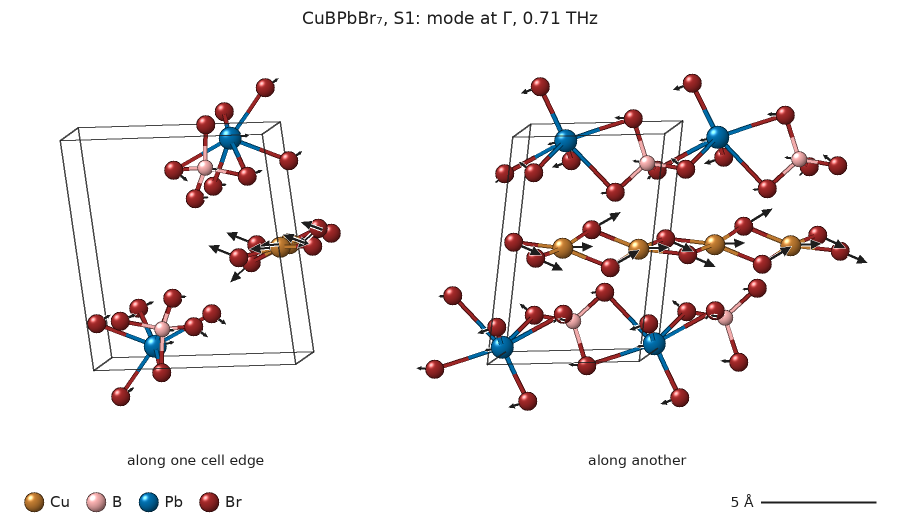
The lowest optical mode at Γ, in S1: 0.71 THz (24 cm⁻¹). By kinetic energy it is 69% Br, 20% Cu and 11% Pb. The arrows give the atoms' displacements, much enlarged and seen along two edges of the cell. Those under 15% of the largest are left out.

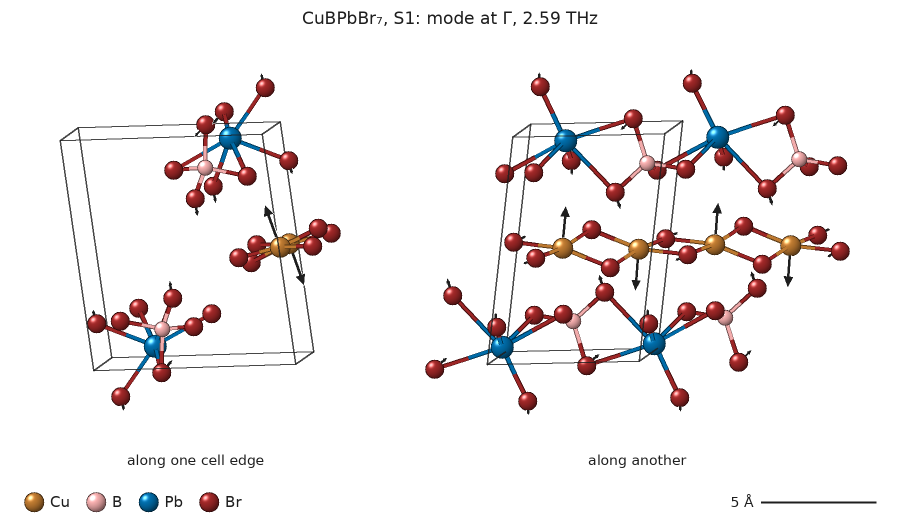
The mode at Γ in which Cu carries most of the motion, in S1: 2.59 THz (86 cm⁻¹). By kinetic energy it is 72% Cu and 23% Br. The arrows give the atoms' displacements, much enlarged and seen along two edges of the cell. Those under 15% of the largest are left out.

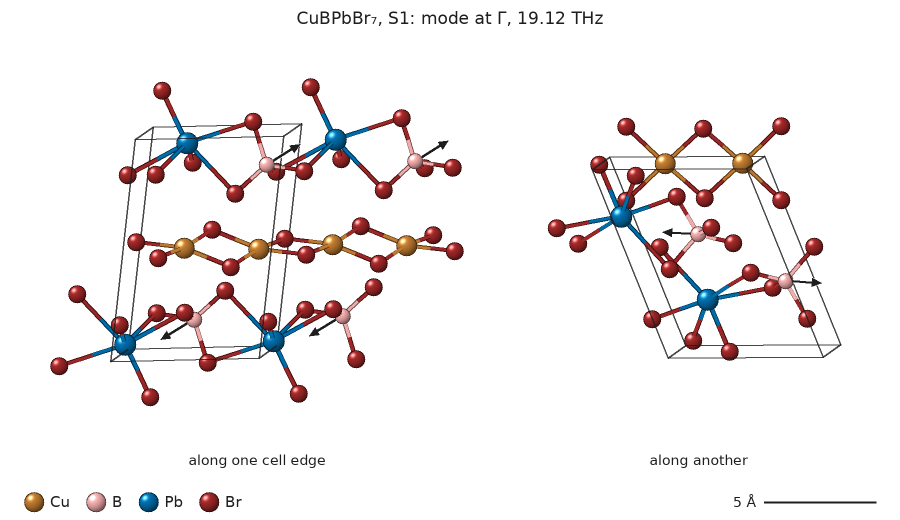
The highest mode at Γ, in S1: 19.12 THz (638 cm⁻¹). By kinetic energy it is 94% B. The arrows give the atoms' displacements, much enlarged and seen along two edges of the cell. Those under 15% of the largest are left out.

## S2, at +0.5 meV/atom

Harmonic phonons, in a supercell of 120 atoms: the mean frequency is 4.76 THz and the highest 19.40 THz.
This small supercell only interpolates most wave vectors, so imaginary modes in it are weak evidence of instability. They came out at q = (0.5, 0.5, 0), 0.76i THz (its cell is too large to follow); q = (0.5, 0.5, 0.5), 0.76i THz (its cell is too large to follow); q = (0, 0.5, 0.5), 0.69i THz (its cell is too large to follow); q = (0, 0.5, 0), 0.68i THz (its cell is too large to follow).
On the mesh, 0.4% of the modes came out below 0.3i THz. Imaginary modes count as real in what follows.
The zero-point energy is 29.6 meV/atom. The vibrational free energy is -49.5 meV/atom at 300 K and -413.9 at 900 K, with entropies of 5.19 and 8.37 k per atom.

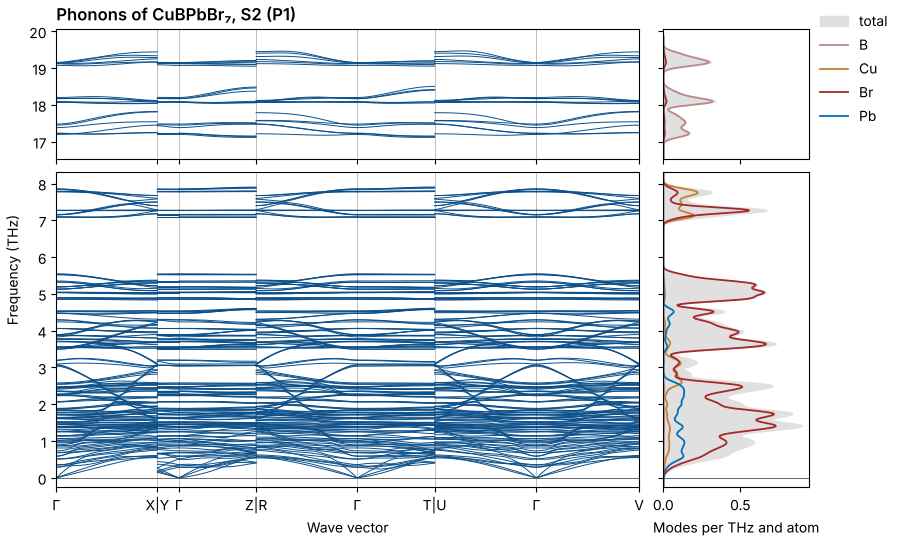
The phonon dispersion of S2, at +0.5 meV/atom, and its density of states by element, from finite displacements in a supercell of 960 atoms in the learned potential, with no splitting of longitudinal and transverse optical modes at Γ (the frequency axis is broken). No branch is imaginary. The search's smaller supercell had given 0.76i THz at q = (0.5, 0.5, 0), which this one doesn't bear out. The top tenth of the frequency range, which ends near 19.5 THz, is 94% B by kinetic energy, and the lowest 15% of the modes are 68% Br and 24% Pb.

## S3, at +1.1 meV/atom

Harmonic phonons, in a supercell of 40 atoms: the mean frequency is 4.77 THz and the highest 19.50 THz.
At Γ, in THz: 0.00 0.00 0.00 0.62 0.71 0.79 1.04 1.17 1.21 1.26 1.31 1.36 1.49 1.65 1.65 1.74 1.77 1.89 1.96 2.03 2.09 2.15 2.25 2.38 2.52 2.55 2.62 2.99 3.21 3.26 3.40 3.55 3.58 3.67 3.76 3.85 3.94 4.03 4.86 4.92 4.94 4.99 5.09 5.13 5.18 5.18 5.20 5.42 6.88 6.91 7.33 7.34 7.83 7.85 17.41 17.69 17.80 18.13 19.07 19.18
At the few wave vectors tested for instability, no mode lies below 0.3i THz.
The zero-point energy is 29.6 meV/atom. The vibrational free energy is -49.3 meV/atom at 300 K and -413.3 at 900 K, with entropies of 5.18 and 8.36 k per atom.

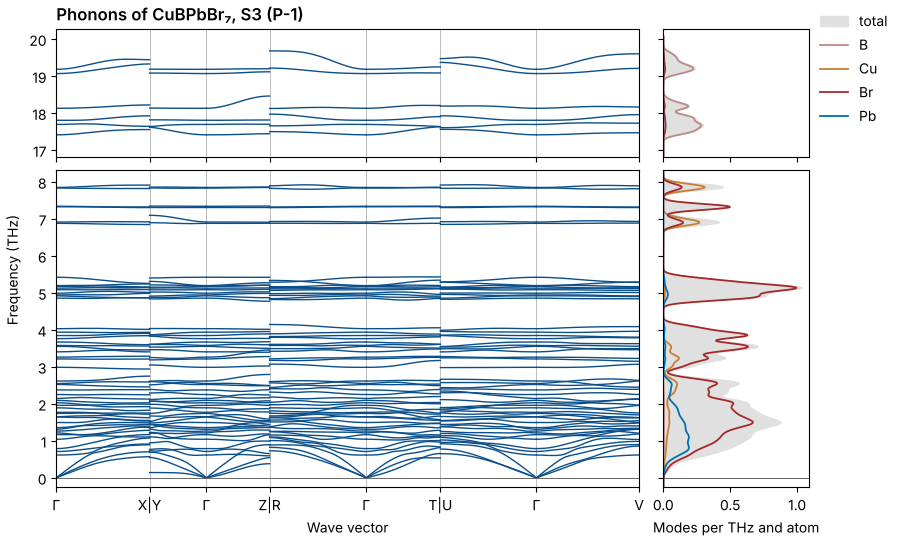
The phonon dispersion of S3, at +1.1 meV/atom, and its density of states by element, from finite displacements in a supercell of 320 atoms in the learned potential, with no splitting of longitudinal and transverse optical modes at Γ (the frequency axis is broken). No branch is imaginary. The top tenth of the frequency range, which ends near 19.7 THz, is 94% B by kinetic energy, and the lowest 15% of the modes are 63% Br and 32% Pb.
